# Electron–phonon coupling and superconductivity: Ba3Ta4Ga13, polymorph S3

Ba3Ta4Ga13 is treated as an alloy, with no charges.

## Electron–phonon coupling and superconductivity of Ba3Ta4Ga13 in polymorph S3

Structure: S3 (Cm), 40 atoms; these results are for that ordering alone

Phonons scatter a metal's electrons between states at the Fermi level, and the strength λ of that scattering sets their extra mass and whether they pair. It is λ = N Σ ⟨|∂H/∂q|²⟩/ω², summed over the modes of a supercell, where N is its density of states for one spin, q is a mode's mass-weighted amplitude, and the mean is over pairs of states at the Fermi level.

The modes are sorted by frequency into groups. A group's modes are displaced together, each by A/ω with a random sign, so that the mean square change ΔH of the Hamiltonian is A² times the group's sum, apart from cross terms that average out over patterns of signs. A is set so that no atom moves by more than 0.04 Å. VASP calculates each arrangement forward and reversed. Its Hamiltonian is rebuilt among the states at rest within 2 eV of the Fermi level, from its levels and the overlaps of the smooth orbitals, and ΔH is half the difference of the two.

Gaussians stand for the Fermi surface, and their width is their standard deviation. S is the weighted sum of |ΔH|² over pairs of different states, and P their weight. Pairs that lie too close in wave vector for the supercell to tell apart have the rest of the weight, n² − P, where n is the mesh's own density of states. They take D, the variance of the states' own shifts. So the mean square is [S + (n² − P) D]/n², or S/P where P exceeds n².

The modes are those of the learned potential PET-MAD. The same runs correct their stiffness: r is DFT's restoring work on a group, −Σ F·u over the atoms' forces and displacements, over the potential's, which is A² for each mode. A group's coupling is then λ = N × mean square/(A² r), and its frequency is the potential's times √r.

### The density of states

The electron density of the primitive cell of 40 atoms was converged on a mesh of 6×3×1, in r²SCAN+rVV10:

```
ENCUT = 500
EDIFF = 1.2e-05
NBANDS = 287
ISMEAR = 0
SIGMA = 0.15
METAGGA = R2SCAN
LUSE_VDW = True
BPARAM = 11.95
CPARAM = 0.0093
ISYM = -1
```

```
       N       E                     dE             d eps       ncg     rms          rms(c)
DAV:   1    -0.868903940649E+03   -0.86890E+03   -0.88622E-04  6120   0.140E-01    0.831E-02
DAV:   2    -0.868905492138E+03   -0.15515E-02   -0.13264E-02  6510   0.756E-01    0.136E-01
DAV:   3    -0.868903730265E+03    0.17619E-02   -0.94430E-03  6135   0.601E-01    0.562E-02
DAV:   4    -0.868903813428E+03   -0.83163E-04   -0.42051E-04  5490   0.101E-01    0.587E-02
DAV:   5    -0.868903787527E+03    0.25900E-04   -0.16327E-04  4935   0.637E-02    0.607E-02
DAV:   6    -0.868903787184E+03    0.34376E-06   -0.11887E-05  4185   0.157E-02    0.675E-02
DAV:   7    -0.868903811848E+03   -0.24664E-04   -0.82727E-06  3675   0.214E-02    0.342E-02
DAV:   8    -0.868903832748E+03   -0.20900E-04   -0.75525E-06  3510   0.154E-02    0.102E-02
DAV:   9    -0.868903832893E+03   -0.14532E-06   -0.21442E-06  3465   0.906E-03
   1 F= -.86890383E+03 E0= -.86882379E+03  d E =-.160095E+00
 E-fermi :   7.3290
```

With that density and the kinetic-energy density held, the levels were found again on a mesh of 11×6×2, where the electrons fill them to 7.3182 eV. That mesh gives:

| Gaussians' width (eV) | States per eV, spin and cell at the Fermi level |
| --- | --- |
| 0.05 | 6.8444 |
| 0.1 | 7.5270 |
| 0.15 | 7.6615 |
| 0.2 | 7.6535 |
| 0.3 | 7.6362 |

With Gaussians of 0.1 eV, from −1 to +1 eV about the Fermi level in steps of 0.05 eV, it is:

```
12.889 12.659 12.018 11.106 10.186 9.477 9.050 8.832 8.724 8.671 8.650 8.642 8.637 8.650 8.678 8.654 8.476 8.113 7.696 7.462 7.527 7.740 7.795 7.521 7.014 6.523 6.231 6.155 6.210 6.323 6.458 6.580 6.666 6.731 6.824 6.998 7.303 7.772 8.377 8.998 9.486
```

λ and the Sommerfeld coefficient take the density of states at 0.1 eV, 0.376 per eV and atom, the narrowest width that agrees within a tenth with the 0.388 of the carriers' calculation, which interpolates the bands and smears them as at 300 K. Their difference is taken as its error, which that choice keeps under a tenth.

### The main supercell, of 40 atoms

Its vectors are 4.43, 8.12 and 24.00 Å long. The potential's phonons, in THz, are:

```
0.76 0.80 0.98 1.10 1.25 1.45 1.54 1.59 1.68 1.70 1.75 1.82 1.82 1.85 1.85 1.97
2.05 2.07 2.12 2.21 2.24 2.29 2.31 2.34 2.36 2.44 2.45 2.48 2.56 2.61 2.63 2.69
2.71 2.76 2.77 2.80 2.81 2.85 2.89 2.89 2.93 2.94 2.95 3.00 3.06 3.07 3.17 3.21
3.30 3.30 3.32 3.35 3.36 3.42 3.47 3.56 3.60 3.63 3.65 3.75 3.79 3.79 3.83 3.85
3.91 3.95 4.04 4.12 4.17 4.25 4.28 4.34 4.38 4.45 4.49 4.54 4.60 4.66 4.70 4.75
4.82 4.86 4.90 4.94 4.98 5.02 5.09 5.13 5.16 5.23 5.26 5.29 5.43 5.52 5.62 5.65
5.65 5.74 5.76 5.81 5.93 5.97 6.00 6.15 6.19 6.26 6.33 6.46 6.47 6.48 6.57 6.61
6.69 6.77 7.07 7.39 7.82
```

| Group | Modes | From (THz) | To (THz) | Geometric mean (THz) | Share on Ga | Share on Ba | Share on Ta |
| --- | --- | --- | --- | --- | --- | --- | --- |
| 1 | 5 | 0.76 | 1.25 | 0.96 | 0.54 | 0.28 | 0.18 |
| 2 | 20 | 1.45 | 2.36 | 1.93 | 0.56 | 0.32 | 0.12 |
| 3 | 31 | 2.44 | 3.56 | 2.94 | 0.59 | 0.25 | 0.16 |
| 4 | 31 | 3.60 | 5.09 | 4.30 | 0.64 | 0.06 | 0.30 |
| 5 | 30 | 5.13 | 7.82 | 6.05 | 0.82 | 0.01 | 0.17 |

At rest, on a 6×3×1 mesh of 9 distinct wave vectors, VASP gave the lines below. Each batch of displaced runs had its own run at rest, so n and P can differ in their last digits from those shown.

```
       N       E                     dE             d eps       ncg     rms          rms(c)
DAV:   1    -0.868903803963E+03   -0.86890E+03   -0.56753E-05  4140   0.135E-01    0.117E-02
DAV:   2    -0.868903942050E+03   -0.13809E-03   -0.11287E-03  4455   0.209E-01    0.351E-02
DAV:   3    -0.868903786831E+03    0.15522E-03   -0.74354E-04  4500   0.169E-01    0.118E-02
DAV:   4    -0.868903795731E+03   -0.89001E-05   -0.21007E-05  4965   0.661E-03    0.413E-02
DAV:   5    -0.868903795766E+03   -0.35114E-07   -0.33599E-06  3510   0.969E-03    0.411E-02
DAV:   6    -0.868903796049E+03   -0.28314E-06   -0.11146E-06  3180   0.489E-03    0.413E-02
DAV:   7    -0.868903795935E+03    0.11420E-06   -0.12974E-06  3105   0.637E-03    0.415E-02
DAV:   8    -0.868903795730E+03    0.20454E-06   -0.10260E-06  3105   0.511E-03
   1 F= -.86890380E+03 E0= -.86882377E+03  d E =-.160054E+00
 E-fermi :   7.3289
```

The root mean square force is 0.041 eV/Å. The levels within 0.45 eV of the Fermi level, measured from it, are:

```
(0.083, −0.333, 0): −0.426 −0.312 −0.161 0.038 0.118 0.171 0.381
(0.083, 0, 0): −0.361 −0.203 −0.162 0.009 0.116 0.165 0.274 0.337 0.408 0.438
(0.083, 0.333, 0): −0.440 −0.305 −0.146 0.032 0.101 0.188 0.371
(0.25, −0.333, 0): −0.364 −0.301 −0.118 −0.027 0.136 0.242
(0.25, 0, 0): −0.408 −0.317 −0.149 −0.127 0.088 0.245 0.340
(0.25, 0.333, 0): −0.374 −0.300 −0.145 −0.038 0.123 0.315
(0.417, −0.333, 0): −0.352 −0.244 −0.180 0.002 0.109
(0.417, 0, 0): −0.337 −0.234 −0.137 0.117 0.238 0.324
(0.417, 0.333, 0): −0.336 −0.258 −0.187 0.005 0.132
```

With Gaussians of 0.15 eV this mesh has n = 7.3744 states per eV and spin, and its pairs of different states have the weight P = 42.0855 per eV².

As an example of the elements, these are the sizes in meV of pattern 1's ΔH among the levels nearest the Fermi level at (0.083, 0, 0), which lie at −0.203, −0.162, 0.009, 0.116, 0.165 and 0.274 eV:

```
Group 1
   1.00    2.06    2.62    2.81    2.72    3.24
   2.06    3.67    1.27    1.75    3.01    2.49
   2.62    1.27    1.15    1.38    1.52    5.10
   2.81    1.75    1.38    3.60    1.84    1.68
   2.72    3.01    1.52    1.84    1.00    4.80
   3.24    2.49    5.10    1.68    4.80    1.77
Group 2
   9.11    2.85    5.99    4.87    4.00    1.91
   2.85    2.68    3.01    6.19    6.61    1.90
   5.99    3.01    0.09    4.59    6.06    9.25
   4.87    6.19    4.59    6.04   11.97    8.74
   4.00    6.61    6.06   11.97    6.31    6.41
   1.91    1.90    9.25    8.74    6.41    3.28
Group 3
   1.26    2.88    6.04    2.55    5.61    2.69
   2.88    0.23    9.59    5.18    6.67    4.81
   6.04    9.59    5.60    3.68    7.06    3.24
   2.55    5.18    3.68    4.27    3.53    2.58
   5.61    6.67    7.06    3.53    6.43    6.75
   2.69    4.81    3.24    2.58    6.75    0.79
Group 4
   5.63    4.13    5.69    2.52    0.90    4.19
   4.13    4.81    3.38    6.77    2.83    5.61
   5.69    3.38    1.73    0.16    4.43    1.61
   2.52    6.77    0.16    6.70    2.18    2.77
   0.90    2.83    4.43    2.18    2.84    3.65
   4.19    5.61    1.61    2.77    3.65    3.69
Group 5
   0.83    4.77    6.73    4.36    3.84    3.25
   4.77    0.03    9.80    6.27    4.31    4.96
   6.73    9.80   25.84    3.88    9.17    5.55
   4.36    6.27    3.88    4.97    2.33    6.85
   3.84    4.31    9.17    2.33   12.40    2.42
   3.25    4.96    5.55    6.85    2.42    2.00
```

Pattern 1. VASP's last line for each group, forward and then reversed:

```
   1 F= -.86890033E+03 E0= -.86882032E+03  d E =-.160010E+00
   1 F= -.86889956E+03 E0= -.86881935E+03  d E =-.160426E+00
   1 F= -.86890111E+03 E0= -.86882111E+03  d E =-.160007E+00
   1 F= -.86889071E+03 E0= -.86881047E+03  d E =-.160484E+00
   1 F= -.86889004E+03 E0= -.86881030E+03  d E =-.159476E+00
   1 F= -.86888227E+03 E0= -.86880179E+03  d E =-.160945E+00
   1 F= -.86887277E+03 E0= -.86879169E+03  d E =-.162146E+00
   1 F= -.86887744E+03 E0= -.86879823E+03  d E =-.158420E+00
   1 F= -.86883183E+03 E0= -.86875087E+03  d E =-.161901E+00
   1 F= -.86881644E+03 E0= -.86873727E+03  d E =-.158348E+00
```

| Group | A² (meV) | DFT's work (meV) | S (meV²/eV²) | D (meV²) | Mean square (meV²) | Its λ |
| --- | --- | --- | --- | --- | --- | --- |
| 1 | 1.3613 | 7.67 | 276.118 | 5.546 | 6.332 | 0.0181 |
| 2 | 0.7005 | 15.80 | 827.900 | 15.291 | 18.681 | 0.1809 |
| 3 | 1.0642 | 38.65 | 1044.868 | 26.103 | 25.067 | 0.1558 |
| 4 | 1.7408 | 56.88 | 1102.098 | 15.494 | 23.741 | 0.0988 |
| 5 | 5.2604 | 166.00 | 1588.083 | 74.348 | 45.994 | 0.0636 |

Pattern 2. VASP's last line for each group, forward and then reversed:

```
   1 F= -.86890177E+03 E0= -.86882232E+03  d E =-.158906E+00
   1 F= -.86889729E+03 E0= -.86881643E+03  d E =-.161728E+00
   1 F= -.86889406E+03 E0= -.86881414E+03  d E =-.159833E+00
   1 F= -.86889429E+03 E0= -.86881413E+03  d E =-.160310E+00
   1 F= -.86887990E+03 E0= -.86879938E+03  d E =-.161031E+00
   1 F= -.86888244E+03 E0= -.86880280E+03  d E =-.159281E+00
   1 F= -.86884126E+03 E0= -.86876119E+03  d E =-.160136E+00
   1 F= -.86886118E+03 E0= -.86878105E+03  d E =-.160257E+00
   1 F= -.86881378E+03 E0= -.86873384E+03  d E =-.159879E+00
   1 F= -.86881534E+03 E0= -.86873479E+03  d E =-.161105E+00
```

| Group | A² (meV) | DFT's work (meV) | S (meV²/eV²) | D (meV²) | Mean square (meV²) | Its λ |
| --- | --- | --- | --- | --- | --- | --- |
| 1 | 1.4910 | 16.04 | 268.458 | 6.510 | 6.407 | 0.0168 |
| 2 | 0.8893 | 19.65 | 719.895 | 19.795 | 17.709 | 0.1351 |
| 3 | 1.3423 | 46.71 | 971.813 | 20.264 | 22.448 | 0.1106 |
| 4 | 3.4123 | 108.55 | 2148.884 | 47.879 | 50.333 | 0.1068 |
| 5 | 5.9802 | 182.76 | 1661.134 | 54.099 | 42.727 | 0.0519 |

Pattern 3. VASP's last line for each group, forward and then reversed:

```
   1 F= -.86890048E+03 E0= -.86882058E+03  d E =-.159787E+00
   1 F= -.86889936E+03 E0= -.86881874E+03  d E =-.161237E+00
   1 F= -.86890015E+03 E0= -.86881979E+03  d E =-.160730E+00
   1 F= -.86888960E+03 E0= -.86880985E+03  d E =-.159489E+00
   1 F= -.86887985E+03 E0= -.86879909E+03  d E =-.161522E+00
   1 F= -.86889058E+03 E0= -.86881125E+03  d E =-.158662E+00
   1 F= -.86886978E+03 E0= -.86878856E+03  d E =-.162429E+00
   1 F= -.86886339E+03 E0= -.86878411E+03  d E =-.158551E+00
   1 F= -.86884134E+03 E0= -.86876117E+03  d E =-.160348E+00
   1 F= -.86882587E+03 E0= -.86874572E+03  d E =-.160301E+00
```

| Group | A² (meV) | DFT's work (meV) | S (meV²/eV²) | D (meV²) | Mean square (meV²) | Its λ |
| --- | --- | --- | --- | --- | --- | --- |
| 1 | 1.3746 | 17.28 | 291.054 | 4.998 | 6.477 | 0.0184 |
| 2 | 0.8129 | 17.81 | 936.246 | 21.364 | 22.030 | 0.1839 |
| 3 | 1.0849 | 37.64 | 989.297 | 21.746 | 23.102 | 0.1409 |
| 4 | 2.2621 | 72.80 | 1473.177 | 55.185 | 39.566 | 0.1267 |
| 5 | 4.6841 | 145.52 | 1072.386 | 34.171 | 27.455 | 0.0426 |

Here N = 1 × 7.5270 = 7.5270 per eV, which is kept at every width. Averaged over the patterns:

| Group | r | Frequency times √r (THz) | λ at 0.05 eV | λ at 0.1 eV | λ at 0.15 eV | λ at 0.2 eV | λ at 0.3 eV |
| --- | --- | --- | --- | --- | --- | --- | --- |
| 1 | 1.931 | 1.33 | 0.0104 | 0.0170 | 0.0178 | 0.0186 | 0.0208 |
| 2 | 1.109 | 2.03 | 0.1460 | 0.1751 | 0.1666 | 0.1600 | 0.1518 |
| 3 | 1.138 | 3.14 | 0.1292 | 0.1391 | 0.1358 | 0.1339 | 0.1321 |
| 4 | 1.039 | 4.39 | 0.1149 | 0.1131 | 0.1107 | 0.1100 | 0.1066 |
| 5 | 1.035 | 6.15 | 0.0816 | 0.0552 | 0.0527 | 0.0528 | 0.0535 |
| Sum |  |  | 0.4822 | 0.4995 | 0.4836 | 0.4752 | 0.4648 |

### The coupling and the temperature

| Gaussians' width (eV) | States per eV and atom at the Fermi level | λ in 40 atoms, at a fixed density of states |
| --- | --- | --- |
| 0.05 | 0.3422 | 0.482 |
| 0.1 | 0.3764 | 0.500 |
| 0.15 | 0.3831 | 0.484 |
| 0.2 | 0.3827 | 0.475 |
| 0.3 | 0.3818 | 0.465 |

The main supercell's patterns give 0.517, 0.421 and 0.512 at 0.15 eV, and their mean is λ = 0.484. Each group's standard deviation over the patterns, as a share of its mean, is 0.05, 0.16, 0.17, 0.13 and 0.20. Times its part of λ and over √3, these give 0.0005, 0.0158, 0.0133, 0.0083 and 0.0061, which in quadrature are the sampling error. The other errors are the average's largest change over the widths at which its mesh keeps half its density of states, and the density of states' error, given above:

| Sampling | Difference from the smaller cell, its sampling included | Gaussians' width in the average | In the density of states | In quadrature |
| --- | --- | --- | --- | --- |
| 0.023 | not tested | 0.019 | 0.015 | 0.033 |

At 47.99 K for each THz the groups' frequencies are 64, 98, 151, 210 and 295 K. Weighted by their parts of λ, their logarithmic mean is ω_log = 146 K and their root mean square is ω₂ = 172 K.

Allen and Dynes's formula is Tc = f₁ f₂ (ω_log/1.2) exp[−1.04 (1 + λ)/(λ − μ* (1 + 0.62 λ))], with f₁ = [1 + (λ/(2.46 (1 + 3.8 μ*)))^(3/2)]^(1/3) and f₂ = 1 + (ω₂/ω_log − 1) λ²/(λ² + (1.82 (1 + 6.3 μ*) ω₂/ω_log)²). It is zero where the denominator isn't positive. For μ* = 0.1 the denominator is 0.354, f₁ = 1.018 and f₂ = 1.003. In K, at λ and at the two ends of its bar:

| Coulomb repulsion μ*, a setting | At λ = 0.48 | At λ = 0.45 | At λ = 0.52 |
| --- | --- | --- | --- |
| 0 | 5.2 | 4.4 | 6.0 |
| 0.1 | 1.6 | 1.2 | 2.1 |
| 0.13 | 0.92 | 0.61 | 1.3 |
| 0.16 | 0.46 | 0.27 | 0.71 |

The electrons' heat capacity is γT, with γ = (π²k²/3) × 0.3764 per eV and atom × (1 + λ) = 1.316 mJ/K² for a mole of atoms.

The density's relative error, 0.031, moves both factors, and λ's other errors come to 0.030, so γ's bar is 0.887 × √(0.030² + [0.031 × (1 + 2λ)]²) = 0.060 mJ/K².

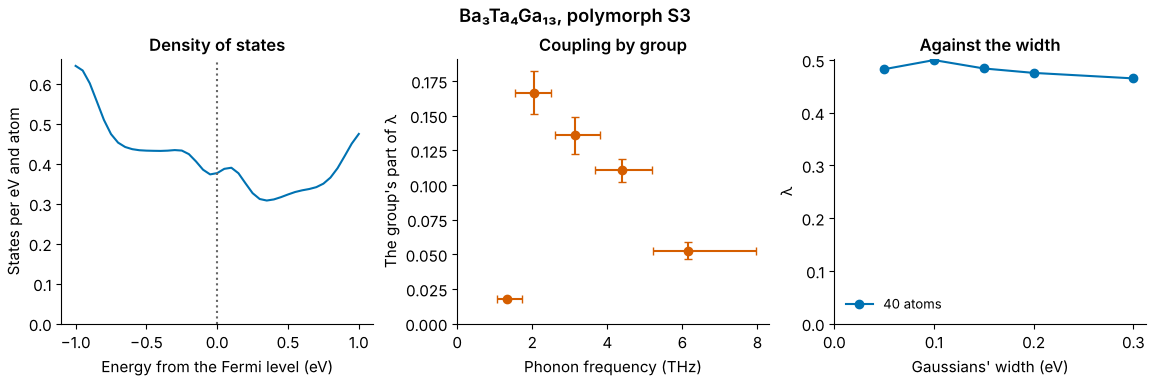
The density of states of both spins, with Gaussians of 0.1 eV (left). Each group of phonons' part of the coupling λ in the main supercell, with its range of frequencies and its sampling error (middle). The whole of λ against the width of the Gaussians that stand for the Fermi surface, at a fixed density of states (right).

### Limits

The supercell is the primitive cell, so only the phonons at Γ are sampled, and no acoustic ones. No bar covers that, and it may be the largest error.

A supercell of 120 atoms wasn't run, so λ's change with the cell's size is untested.

The Coulomb repulsion μ* wasn't calculated, so the temperature is given for several settings, and always with the same mean phonon.

Every mode takes its group's mean correction to the stiffness, though the coupling itself softens the modes that couple most. Using the mean therefore tends to underestimate λ, which no bar covers.

The theory is isotropic and harmonic. Spin polarisation, spin fluctuations and spin–orbit coupling are left out, and no bar covers those or the functional's error.

### Wall time and hardware

Phonons by finite displacements in PET-MAD, supercells of 120 and 40 atoms: 92 s of wall time on 16 virtual x86-64 CPUs (AMD EPYC), loading included
VASP, r²SCAN+rVV10, 40 atoms on 66 wave vectors: 7515 s of wall time on 60 virtual x86-64 CPUs
VASP, r²SCAN+rVV10, displaced supercell of 40 atoms on 9 wave vectors: a median of 1028 s of wall time each over 30 runs, on 60 virtual x86-64 CPUs
